# Growing a film: the amorphous limit and substrates: K3CrB2O6, polymorph S2

The nominal charges in K3CrB2O6 are K +1, Cr +3, B +3 and O -2.

Five copies of S1, of 96 atoms each, were melted in the learned potential at 3200 K, which is superheated and no melting point, and held there for 8 ps. Each liquid was relaxed as it stood, and also cooled from 2400 to 640 K at 55 K/ps and then relaxed.

To melt it, the crystal was expanded and heated in steps. The slowest element's mean square displacement in each step, as the median of the five, and then in each held liquid over its second half:
```
1200 K  0.54 Å²
1600 K  0.56 Å²
2000 K  1.22 Å²
2500 K  3.32 Å²
3200 K  10.06 Å²
in the liquids: 13.8 27.1 15.6 13.8 13.7 Å²
```

Energies in meV/atom at 0 K. Strongest Bragg peak (S1 has 0.56; above 0.5 not counted as a glass). Share of the nominal anions bonded to another one.
```
melt  quench   E - E(S1)  V/V(S1)  Bragg peak  paired anions
   1  at once     +197.1     1.23        0.16           0.00
   2  at once     +177.4     1.17        0.15           0.00
   3  at once     +170.6     1.17        0.15           0.00
   4  at once     +157.0     1.17        0.17           0.00
   5  at once     +205.5     1.20        0.16           0.00
   1  cooled      +145.9     1.22        0.17           0.00
   2  cooled      +115.0     1.15        0.24           0.00
   3  cooled      +131.6     1.21        0.15           0.00
   4  cooled      +128.7     1.16        0.17           0.00
   5  cooled      +145.0     1.21        0.16           0.00
at once: 5 glasses, lowest +157.0, mean +181.5, standard deviation 19.7
cooled: 5 glasses, lowest +115.0, mean +133.2, standard deviation 12.8
```

The samples are small and were cooled in picoseconds, so a real amorphous film would lie lower, and the limit is an upper bound. The standard deviation is between melts, and leaves out the error of the potential. Only lattices were compared, with nothing calculated of the interface or of reactions at it. Matches in large cells often arise by chance.

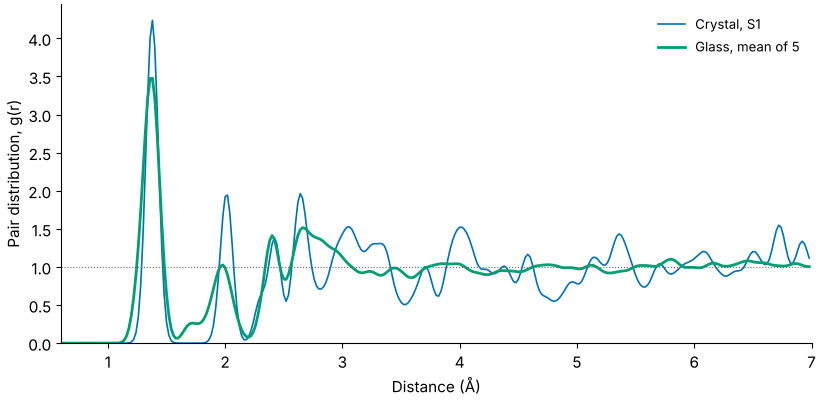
The pair distribution of all atoms in S1 and in the cooled glasses, broadened by 0.05 Å.

Each close polymorph's matches follow. Planes are indexed in the conventional cell on the first line, and a positive strain stretches the film.

```
S2: Cc, a b c 6.087 17.158 6.711, angles 90.0 114.7 90.0, from DFT
substrate  face        film plane  cells, film:substrate  area (Å²)  film's strains (%)
MgO        (1 1 0)     (0 0 1)                       1:4       49.6  -2.40 -2.73
SiC        (0 0 0 1)   (0 2 1)                       1:8       65.5  +2.26 -0.07
BaF2       (1 1 0)     (0 0 1)                       2:4      107.5  +1.64 +1.30
substrates that match: 3 of 29
```

```
S4: C2, a b c 6.118 12.563 8.873, angles 90.0 106.0 90.0, from DFT
substrate  face        film plane  cells, film:substrate  area (Å²)  film's strains (%)
KCl        (0 0 1)     (0 0 1)                       2:4       77.6  +1.83 -0.82
BaF2       (0 0 1)     (0 0 1)                       2:4       76.0  +0.78 -1.84
LiF        (0 0 1)     (0 0 1)                      2:10       79.1  +2.78 +0.11
MgO        (0 0 1)     (0 1 0)                      2:12      105.2  +2.15 -1.37
Cu         (1 1 1)     (0 1 0)                      2:20      109.8  +2.88 +2.24
substrates that match: 5 of 29
```

```
S5: P1, a b c 6.912 9.007 11.103, angles 105.3 97.6 98.4, from DFT
substrate  face        film plane  cells, film:substrate  area (Å²)  film's strains (%)
SiC        (0 0 0 1)   (1 0 0)                      1:12       98.2  +2.43 -0.60
Ge         (1 1 1)     (0 1 1)                       1:8      110.7  +0.49 -0.58
GaAs       (1 1 1)     (0 1 1)                       1:8      110.6  +0.40 -0.67
substrates that match: 3 of 29
```

```
S9: P2_12_12_1, a b c 6.258 7.552 14.668, angles 90.0 90.0 90.0, from DFT
substrate  face        film plane  cells, film:substrate  area (Å²)  film's strains (%)
AlN        (0 0 0 1)   (0 1 1)                      1:12      100.0  -0.87 -2.32
Pt         (1 1 1)     (0 0 1)                      2:14       93.6  +1.72 -2.67
substrates that match: 2 of 29
```

Those substrates' conventional cells, in Å, as relaxed in r²SCAN+rVV10:
```
MgO      Fm-3m     4.187 4.187 4.187
SiC      P6_3mc    3.074 3.074 10.063
BaF2     Fm-3m     6.166 6.166 6.166
KCl      Fm-3m     6.230 6.230 6.230
LiF      Fm-3m     3.977 3.977 3.977
Cu       Fm-3m     3.561 3.561 3.561
Ge       Fd-3m     5.654 5.654 5.654
GaAs     F-43m     5.649 5.649 5.649
AlN      P6_3mc    3.101 3.101 4.969
Pt       Fm-3m     3.929 3.929 3.929
```
